# Infrared spectrum and reflectivity: Li5H2NO2, polymorph S26

The nominal charges in Li5H2NO2 are Li +1, H +1, N -3 and O -2.

## The lines

A vibration absorbs infrared light if it moves charge. Its dipole p is the sum over the atoms of the Born charge times the mass-weighted eigenvector over the root of the mass. The modes are from r²SCAN+rVV10 and the Born charges from r²SCAN, both in our DFT code. A line's strength, averaged over directions, is 974.88 |p|² in km/mol of cells, with p in e/√amu. For the strongest, at 467 cm⁻¹ (A), that is 974.88 × 2.27209 = 2215.0 km/mol, or 369.2 for each of the cell's 6 formula units.

| cm⁻¹ | µm | Symmetry | Strength (km/mol per formula unit) | Share of all (%) | Share along x, y, z (%) | Kinetic energy and motion |
| --- | --- | --- | --- | --- | --- | --- |
| 78.1 | 128.1 | A | 3.29 | 0.1 | 43 57 0 | Li 36%, N 27%, O 23% |
| 90.0 | 111.1 | A | 0.137 | 0.0 | 24 76 0 | Li 42%, O 29%, N 23% |
| 116.4 | 85.9 | A | 4.14 | 0.1 | 86 14 0 | Li 30%, N 27%, H 25% |
| 131.1 | 76.3 | A | 0.511 | 0.0 | 99 1 0 | Li 43%, N 28%, O 22% |
| 135.9 | 73.6 | A | 1.45 | 0.0 | 74 26 0 | Li 43%, H 22%, O 21% |
| 166.7 | 60.0 | A | 0.149 | 0.0 | 0 12 88 | Li 40%, O 32%, N 23% |
| 176.4 | 56.7 | A | 1.15 | 0.0 | 2 23 75 | H 43%, Li 37% |
| 178.8 | 55.9 | A | 7.28 | 0.2 | 19 80 1 | Li 50%, O 19%, H 19% |
| 183.7 | 54.4 | A | 2.20 | 0.1 | 73 22 5 | Li 56%, N 22% |
| 194.5 | 51.4 | A | 3.65 | 0.1 | 23 77 0 | Li 69%, O 19% |
| 200.8 | 49.8 | A | 4.66 | 0.1 | 6 83 11 | Li 55%, N 20% |
| 204.7 | 48.9 | A | 2.19 | 0.1 | 13 55 32 | Li 44%, H 24%, N 21% |
| 209.4 | 47.8 | A | 1.14 | 0.0 | 42 29 29 | Li 48%, N 25% |
| 212.9 | 47.0 | A | 0.527 | 0.0 | 0 89 11 | Li 71% |
| 216.4 | 46.2 | A | 7.55 | 0.2 | 69 25 6 | Li 48%, N 26%, O 18% |
| 220.0 | 45.4 | A | 4.72 | 0.1 | 94 4 2 | Li 58%, N 21%, O 15% |
| 222.0 | 45.0 | A | 1.93 | 0.1 | 80 8 12 | Li 86% |
| 224.7 | 44.5 | A | 5.13 | 0.1 | 32 1 67 | Li 51%, N 28% |
| 228.8 | 43.7 | A | 9.46 | 0.3 | 32 0 68 | Li 62%, N 16% |
| 230.2 | 43.4 | A | 4.49 | 0.1 | 48 0 52 | Li 58%, O 17%, N 15% |
| 234.0 | 42.7 | A | 2.94 | 0.1 | 19 42 39 | Li 64%, O 17% |
| 236.1 | 42.4 | A | 0.0839 | 0.0 | 87 0 12 | Li 62% |
| 239.4 | 41.8 | A | 2.15 | 0.1 | 69 30 1 | Li 68%, O 18% |
| 240.7 | 41.5 | A | 0.460 | 0.0 | 2 73 26 | Li 59%, N 18% |
| 241.2 | 41.5 | A | 5.05 | 0.1 | 26 3 70 | Li 61% |
| 246.2 | 40.6 | A | 0.282 | 0.0 | 0 99 1 | Li 76% |
| 251.7 | 39.7 | A | 9.44 | 0.3 | 59 33 9 | Li 46%, N 29%, H 16% |
| 253.9 | 39.4 | A | 8.56 | 0.2 | 53 29 18 | Li 43%, N 29%, O 16% |
| 261.9 | 38.2 | A | 5.47 | 0.1 | 9 4 87 | Li 39%, H 32%, N 18% |
| 265.0 | 37.7 | A | 0.324 | 0.0 | 73 8 19 | H 32%, Li 31%, N 30% |
| 270.2 | 37.0 | A | 0.411 | 0.0 | 61 36 3 | Li 55%, N 24% |
| 280.2 | 35.7 | A | 6.73 | 0.2 | 21 64 14 | Li 64%, N 18% |
| 284.6 | 35.1 | A | 8.05 | 0.2 | 21 64 16 | Li 55%, H 23% |
| 287.5 | 34.8 | A | 4.78 | 0.1 | 99 1 0 | Li 54%, O 18%, N 17% |
| 290.2 | 34.5 | A | 14.2 | 0.4 | 65 21 14 | Li 54%, N 22% |
| 293.0 | 34.1 | A | 0.925 | 0.0 | 41 22 38 | Li 64%, N 20% |
| 297.1 | 33.7 | A | 3.17 | 0.1 | 82 1 17 | Li 43%, N 24%, O 23% |
| 306.3 | 32.6 | A | 6.83 | 0.2 | 36 58 6 | Li 36%, N 30%, O 28% |
| 307.0 | 32.6 | A | 15.4 | 0.4 | 95 3 2 | Li 34%, N 32%, O 25% |
| 311.9 | 32.1 | A | 1.94 | 0.1 | 28 70 1 | Li 32%, N 27%, O 24% |
| 313.8 | 31.9 | A | 28.5 | 0.8 | 24 76 0 | Li 61%, N 21% |
| 316.0 | 31.6 | A | 10.9 | 0.3 | 24 21 54 | N 52%, Li 26%; shifts NH₂ groups |
| 320.9 | 31.2 | A | 20.2 | 0.5 | 33 65 2 | Li 45%, O 22%, N 22% |
| 324.1 | 30.9 | A | 3.12 | 0.1 | 10 0 90 | O 47%, Li 36% |
| 326.0 | 30.7 | A | 4.58 | 0.1 | 84 15 1 | Li 47%, O 31%, N 18% |
| 329.8 | 30.3 | A | 8.45 | 0.2 | 58 7 35 | Li 52%, O 26%, N 18% |
| 330.6 | 30.2 | A | 3.86 | 0.1 | 0 91 8 | Li 51%, O 24%, N 20% |
| 331.3 | 30.2 | A | 12.6 | 0.3 | 3 62 34 | Li 41%, N 37%, O 17% |
| 335.1 | 29.8 | A | 33.5 | 0.9 | 18 80 2 | Li 45%, O 38% |
| 340.0 | 29.4 | A | 3.74 | 0.1 | 5 85 9 | Li 44%, O 34%, N 16% |
| 341.6 | 29.3 | A | 9.33 | 0.3 | 3 63 34 | Li 62%, O 26% |
| 344.1 | 29.1 | A | 53.0 | 1.4 | 20 72 8 | O 38%, Li 34%, N 22% |
| 349.8 | 28.6 | A | 6.39 | 0.2 | 2 5 93 | Li 34%, N 31%, O 25% |
| 349.9 | 28.6 | A | 14.3 | 0.4 | 1 87 12 | O 41%, Li 37%, N 15% |
| 352.9 | 28.3 | A | 11.4 | 0.3 | 46 21 33 | Li 42%, O 35%, N 16% |
| 354.0 | 28.2 | A | 16.3 | 0.4 | 48 9 43 | Li 42%, O 26%, N 24% |
| 355.5 | 28.1 | A | 5.87 | 0.2 | 19 12 69 | Li 54%, O 28% |
| 359.6 | 27.8 | A | 1.22 | 0.0 | 75 4 21 | Li 51%, O 36% |
| 364.8 | 27.4 | A | 13.9 | 0.4 | 66 19 14 | Li 54%, O 36% |
| 367.0 | 27.2 | A | 39.7 | 1.1 | 3 2 94 | Li 50%, O 24%, N 20% |
| 370.9 | 27.0 | A | 18.8 | 0.5 | 42 58 0 | Li 60%, O 23%, N 16% |
| 371.3 | 26.9 | A | 29.8 | 0.8 | 4 73 23 | Li 54%, O 28% |
| 378.0 | 26.5 | A | 23.4 | 0.6 | 72 16 13 | Li 53%, O 28%, N 16% |
| 379.7 | 26.3 | A | 15.9 | 0.4 | 1 19 80 | O 42%, Li 34%, N 19% |
| 382.0 | 26.2 | A | 8.50 | 0.2 | 46 23 31 | O 54%, Li 29% |
| 386.2 | 25.9 | A | 9.90 | 0.3 | 87 11 2 | Li 55%, O 30% |
| 386.8 | 25.9 | A | 41.0 | 1.1 | 69 28 2 | Li 53%, O 25% |
| 390.1 | 25.6 | A | 11.9 | 0.3 | 59 28 13 | Li 45%, O 34%, N 16% |
| 393.0 | 25.4 | A | 3.43 | 0.1 | 49 27 24 | O 54%, Li 28% |
| 395.1 | 25.3 | A | 3.16 | 0.1 | 43 42 15 | O 60%, Li 30% |
| 395.2 | 25.3 | A | 8.81 | 0.2 | 43 56 1 | O 54%, Li 41% |
| 399.9 | 25.0 | A | 15.3 | 0.4 | 1 77 22 | O 60%, Li 33% |
| 400.5 | 25.0 | A | 1.57 | 0.0 | 35 35 30 | O 52%, Li 37% |
| 402.9 | 24.8 | A | 41.5 | 1.1 | 2 18 80 | O 47%, Li 35% |
| 404.6 | 24.7 | A | 0.502 | 0.0 | 91 8 1 | O 61%, Li 30% |
| 408.5 | 24.5 | A | 10.8 | 0.3 | 65 2 32 | O 40%, Li 38%, H 18% |
| 409.7 | 24.4 | A | 38.0 | 1.0 | 20 73 8 | O 58%, Li 38% |
| 410.7 | 24.3 | A | 15.1 | 0.4 | 79 0 21 | O 52%, Li 41% |
| 413.5 | 24.2 | A | 47.1 | 1.3 | 4 11 86 | O 46%, Li 40% |
| 415.5 | 24.1 | A | 37.2 | 1.0 | 74 12 14 | O 47%, Li 36% |
| 416.5 | 24.0 | A | 55.0 | 1.5 | 61 38 2 | O 49%, Li 40% |
| 420.3 | 23.8 | A | 12.4 | 0.3 | 5 49 46 | O 58%, Li 36% |
| 421.1 | 23.7 | A | 37.0 | 1.0 | 11 58 31 | Li 56%, O 35% |
| 422.5 | 23.7 | A | 7.98 | 0.2 | 1 87 12 | O 58%, Li 34% |
| 424.2 | 23.6 | A | 18.8 | 0.5 | 44 4 52 | Li 56%, O 37% |
| 425.9 | 23.5 | A | 16.5 | 0.4 | 10 77 13 | O 57%, Li 32% |
| 426.8 | 23.4 | A | 21.6 | 0.6 | 34 33 34 | O 60%, Li 31% |
| 428.9 | 23.3 | A | 21.9 | 0.6 | 77 18 5 | O 56%, Li 36% |
| 434.6 | 23.0 | A | 82.9 | 2.2 | 38 6 56 | Li 52%, O 43% |
| 437.8 | 22.8 | A | 84.1 | 2.3 | 18 12 70 | Li 46%, O 43% |
| 441.9 | 22.6 | A | 173 | 4.7 | 31 45 24 | O 47%, Li 42% |
| 444.4 | 22.5 | A | 71.0 | 1.9 | 79 6 15 | O 42%, Li 42% |
| 448.4 | 22.3 | A | 109 | 2.9 | 99 1 0 | O 61%, Li 32% |
| 450.4 | 22.2 | A | 211 | 5.7 | 20 67 13 | Li 50%, O 37% |
| 454.0 | 22.0 | A | 148 | 4.0 | 36 53 11 | O 49%, Li 44% |
| 456.0 | 21.9 | A | 50.7 | 1.4 | 1 68 31 | O 50%, Li 36% |
| 457.4 | 21.9 | A | 33.5 | 0.9 | 3 39 58 | O 53%, Li 38% |
| 459.6 | 21.8 | A | 119 | 3.2 | 0 78 21 | O 49%, Li 39% |
| 462.5 | 21.6 | A | 92.2 | 2.5 | 76 20 3 | O 52%, Li 36% |
| 465.6 | 21.5 | A | 43.5 | 1.2 | 12 32 57 | Li 46%, O 40% |
| 466.8 | 21.4 | A | 369 | 10.0 | 46 53 1 | Li 44%, O 30%, N 15% |
| 474.2 | 21.1 | A | 36.7 | 1.0 | 70 29 0 | Li 60%, O 22% |
| 481.1 | 20.8 | A | 23.5 | 0.6 | 88 11 2 | Li 55%, H 21%, O 18% |
| 481.7 | 20.8 | A | 180 | 4.9 | 0 17 83 | Li 51%, H 22%, O 21% |
| 489.3 | 20.4 | A | 56.2 | 1.5 | 33 1 66 | Li 53%, H 26%, O 15% |
| 497.4 | 20.1 | A | 79.1 | 2.1 | 9 62 29 | Li 43%, H 39% |
| 505.5 | 19.8 | A | 4.17 | 0.1 | 5 0 95 | Li 80% |
| 509.0 | 19.6 | A | 162 | 4.4 | 1 0 99 | Li 54%, H 24%, O 20% |
| 515.8 | 19.4 | A | 10.8 | 0.3 | 37 2 61 | Li 73%, H 18% |
| 518.0 | 19.3 | A | 1.79 | 0.0 | 17 59 25 | Li 74%, H 19% |
| 524.6 | 19.1 | A | 42.7 | 1.2 | 10 0 90 | Li 70%, H 18% |
| 526.0 | 19.0 | A | 4.42 | 0.1 | 9 1 90 | Li 75%, H 17% |
| 533.6 | 18.7 | A | 3.29 | 0.1 | 45 0 55 | Li 68%, H 22% |
| 538.8 | 18.6 | A | 34.6 | 0.9 | 49 1 51 | Li 84% |
| 540.2 | 18.5 | A | 49.0 | 1.3 | 96 3 1 | Li 88% |
| 546.0 | 18.3 | A | 51.6 | 1.4 | 3 96 1 | Li 91% |
| 547.6 | 18.3 | A | 12.8 | 0.3 | 58 41 1 | Li 88% |
| 552.7 | 18.1 | A | 6.27 | 0.2 | 47 47 6 | Li 91% |
| 555.8 | 18.0 | A | 13.5 | 0.4 | 46 21 33 | Li 83% |
| 560.3 | 17.8 | A | 26.2 | 0.7 | 0 4 95 | Li 67%, H 25% |
| 562.2 | 17.8 | A | 25.1 | 0.7 | 4 19 76 | Li 68%, H 26% |
| 565.0 | 17.7 | A | 5.53 | 0.1 | 37 60 3 | Li 85% |
| 567.2 | 17.6 | A | 4.09 | 0.1 | 21 59 20 | Li 92% |
| 572.4 | 17.5 | A | 1.96 | 0.1 | 25 0 75 | Li 90% |
| 580.7 | 17.2 | A | 0.485 | 0.0 | 10 57 33 | Li 90% |
| 582.2 | 17.2 | A | 1.11 | 0.0 | 2 80 17 | Li 94% |
| 584.8 | 17.1 | A | 5.43 | 0.1 | 74 23 2 | Li 77%, H 21% |
| 591.3 | 16.9 | A | 2.07 | 0.1 | 82 15 3 | Li 88% |
| 592.6 | 16.9 | A | 2.36 | 0.1 | 1 0 99 | Li 71%, H 22% |
| 595.9 | 16.8 | A | 8.71 | 0.2 | 0 98 2 | Li 83% |
| 598.4 | 16.7 | A | 3.81 | 0.1 | 2 91 7 | Li 70%, H 25% |
| 602.7 | 16.6 | A | 3.40 | 0.1 | 8 59 33 | Li 87% |
| 607.6 | 16.5 | A | 19.9 | 0.5 | 66 34 0 | Li 92% |
| 609.1 | 16.4 | A | 0.576 | 0.0 | 97 2 1 | Li 77%, H 17% |
| 615.0 | 16.3 | A | 2.68 | 0.1 | 0 8 92 | Li 88% |
| 618.8 | 16.2 | A | 0.234 | 0.0 | 92 2 6 | Li 82% |
| 629.2 | 15.9 | A | 3.43 | 0.1 | 73 27 0 | Li 88% |
| 632.5 | 15.8 | A | 2.57 | 0.1 | 69 2 29 | Li 90% |
| 634.4 | 15.8 | A | 1.54 | 0.0 | 12 1 87 | Li 87% |
| 640.8 | 15.6 | A | 0.416 | 0.0 | 25 29 46 | Li 87% |
| 646.7 | 15.5 | A | 8.31 | 0.2 | 0 0 100 | Li 82% |
| 657.0 | 15.2 | A | 21.4 | 0.6 | 0 0 100 | Li 59%, H 28% |
| 662.1 | 15.1 | A | 7.04 | 0.2 | 10 50 39 | Li 70%, H 21% |
| 680.3 | 14.7 | A | 3.72 | 0.1 | 0 2 98 | Li 83% |
| 683.8 | 14.6 | A | 1.29 | 0.0 | 13 30 57 | Li 90% |
| 687.0 | 14.6 | A | 0.229 | 0.0 | 18 3 78 | Li 93% |
| 689.8 | 14.5 | A | 0.331 | 0.0 | 9 85 6 | Li 95% |
| 701.7 | 14.3 | A | 4.95 | 0.1 | 0 1 99 | Li 54%, H 29% |
| 705.7 | 14.2 | A | 0.478 | 0.0 | 1 16 82 | Li 75% |
| 712.8 | 14.0 | A | 0.820 | 0.0 | 10 85 4 | Li 72%, H 16% |
| 719.2 | 13.9 | A | 13.5 | 0.4 | 37 63 0 | H 70%, Li 24%; turns NH₂ groups |
| 724.3 | 13.8 | A | 0.592 | 0.0 | 13 20 67 | Li 66%, O 26% |
| 730.7 | 13.7 | A | 0.780 | 0.0 | 9 18 73 | Li 77% |
| 732.8 | 13.6 | A | 0.544 | 0.0 | 0 1 98 | Li 69%, O 16% |
| 734.8 | 13.6 | A | 0.916 | 0.0 | 19 74 7 | H 51%, Li 42% |
| 741.7 | 13.5 | A | 0.451 | 0.0 | 5 11 84 | Li 74%, H 21% |
| 791.4 | 12.6 | A | 2.30 | 0.1 | 1 94 5 | H 71%, Li 25%; turns NH₂ groups |
| 792.0 | 12.6 | A | 1.74 | 0.0 | 0 83 17 | H 69%, Li 25%; turns NH₂ groups |
| 835.3 | 12.0 | A | 2.05 | 0.1 | 0 0 100 | H 91%; turns NH₂ groups |
| 1497.3 | 6.7 | A | 15.3 | 0.4 | 79 21 0 | H 92%; bends NH₂ groups |
| 1552.0 | 6.4 | A | 18.1 | 0.5 | 0 0 100 | H 93%; bends NH₂ groups |
| 1569.7 | 6.4 | A | 0.0609 | 0.0 | 0 0 100 | H 93%; bends NH₂ groups |
| 1579.3 | 6.3 | A | 6.70 | 0.2 | 38 62 0 | H 93%; bends NH₂ groups |
| 1604.9 | 6.2 | A | 16.5 | 0.4 | 0 0 100 | H 94%; bends NH₂ groups |
| 1624.8 | 6.2 | A | 11.2 | 0.3 | 0 0 100 | H 94%; bends NH₂ groups |
| 3391.5 | 2.9 | A | 3.72 | 0.1 | 18 38 44 | H 95%; stretches N–H symmetrically |
| 3392.4 | 2.9 | A | 3.76 | 0.1 | 13 25 62 | H 95%; stretches N–H symmetrically |
| 3412.9 | 2.9 | A | 4.50 | 0.1 | 38 60 2 | H 96%; stretches N–H symmetrically |
| 3415.0 | 2.9 | A | 2.41 | 0.1 | 3 5 92 | H 96%; stretches N–H symmetrically |
| 3447.3 | 2.9 | A | 10.6 | 0.3 | 74 26 0 | H 92%; stretches N–H out of phase |
| 3452.3 | 2.9 | A | 1.54 | 0.0 | 1 0 99 | H 95%; stretches N–H |
| 3454.4 | 2.9 | A | 0.0338 | 0.0 | 66 32 3 | H 94%; stretches N–H |
| 3459.7 | 2.9 | A | 2.98 | 0.1 | 0 0 100 | H 95%; stretches N–H symmetrically |
| 3494.2 | 2.9 | A | 0.252 | 0.0 | 7 93 0 | H 92%; stretches N–H out of phase |
| 3501.7 | 2.9 | A | 0.0269 | 0.0 | 0 2 98 | H 92%; stretches N–H out of phase |
| 3515.1 | 2.8 | A | 2.14 | 0.1 | 42 58 0 | H 92%; stretches N–H out of phase |
| 3526.1 | 2.8 | A | 2.19 | 0.1 | 55 45 0 | H 92%; stretches N–H out of phase |

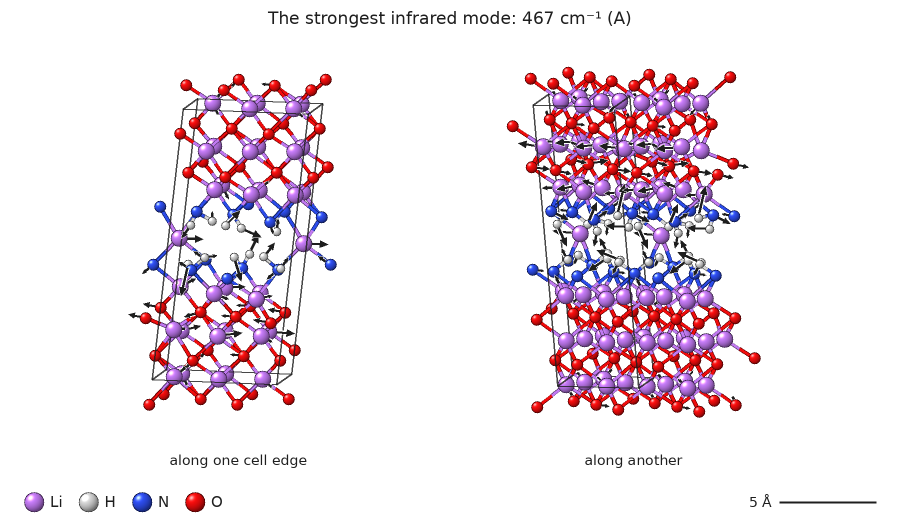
The strongest infrared mode of polymorph S26 of Li5H2NO2, at 467 cm⁻¹ (A). Its kinetic energy and motion: Li 44%, O 30%, N 15%. The arrows give the atoms' displacements, much enlarged and seen along two edges of the cell. Those under 15% of the largest are left out.

## The spectrum

A line's oscillator tensor is S(αβ) = 4π(e²/4πε₀) p(α) p(β)/V, with e²/4πε₀ = 14.400 eV Å and V = 463.68 Å³, times 521.47² to put it in cm⁻². With ε∞, from the permittivity's run, in the last row:

| cm⁻¹ | S xx | yy | zz | yz | xz | xy |
| --- | --- | --- | --- | --- | --- | --- |
| 78.1 | 918 | 1229 | 0 | -14 | -12 | 1062 |
| 90.0 | 21 | 68 | 0 | -4 | 2 | -38 |
| 116.4 | 2327 | 380 | 0 | -9 | -23 | 940 |
| 131.1 | 331 | 3 | 0 | 0 | -2 | 31 |
| 135.9 | 707 | 243 | 0 | -2 | -4 | 414 |
| 166.7 | 0 | 11 | 86 | 31 | -1 | 0 |
| 176.4 | 15 | 173 | 563 | -312 | -91 | 51 |
| 178.8 | 910 | 3815 | 27 | 323 | 158 | 1863 |
| 183.7 | 1050 | 319 | 68 | -147 | -267 | 579 |
| 194.5 | 544 | 1841 | 1 | -42 | -23 | 1000 |
| 200.8 | 188 | 2537 | 321 | 903 | -246 | -691 |
| 204.7 | 182 | 786 | 461 | -602 | -289 | 378 |
| 209.4 | 312 | 215 | 216 | 215 | 260 | 259 |
| 212.9 | 0 | 306 | 38 | 107 | 4 | 11 |
| 216.4 | 3378 | 1233 | 319 | -627 | -1038 | 2041 |
| 220.0 | 2889 | 121 | 72 | 93 | 456 | 592 |
| 222.0 | 1011 | 107 | 145 | 125 | 383 | 329 |
| 224.7 | 1075 | 36 | 2238 | 284 | 1551 | 197 |
| 228.8 | 1961 | 11 | 4208 | -212 | -2873 | 145 |
| 230.2 | 1399 | 6 | 1525 | -92 | 1461 | -89 |
| 234.0 | 355 | 815 | 748 | -781 | -516 | 538 |
| 236.1 | 48 | 0 | 7 | -1 | -18 | 3 |
| 239.4 | 969 | 418 | 16 | 82 | 124 | 637 |
| 240.7 | 5 | 218 | 78 | 130 | -19 | -32 |
| 241.2 | 865 | 110 | 2325 | 505 | 1419 | 308 |
| 246.2 | 0 | 183 | 1 | -15 | 0 | 1 |
| 251.7 | 3611 | 2020 | 532 | 1036 | 1386 | 2701 |
| 253.9 | 2960 | 1612 | 1019 | -1282 | -1737 | 2184 |
| 261.9 | 320 | 134 | 3118 | 645 | 999 | 207 |
| 265.0 | 155 | 17 | 39 | 26 | -78 | -51 |
| 270.2 | 164 | 97 | 7 | -27 | -35 | 126 |
| 280.2 | 940 | 2828 | 628 | 1333 | 768 | 1631 |
| 284.6 | 1096 | 3344 | 817 | -1653 | 946 | -1914 |
| 287.5 | 3089 | 36 | 0 | -2 | -20 | 333 |
| 290.2 | 6068 | 1947 | 1259 | -1565 | -2764 | 3437 |
| 293.0 | 246 | 130 | 228 | 172 | -237 | -179 |
| 297.1 | 1693 | 28 | 352 | -99 | -772 | 217 |
| 306.3 | 1585 | 2607 | 271 | 840 | -655 | -2033 |
| 307.0 | 9597 | 266 | 195 | 228 | 1369 | 1599 |
| 311.9 | 359 | 893 | 15 | -115 | 73 | -566 |
| 313.8 | 4426 | 14130 | 58 | 903 | -505 | -7909 |
| 316.0 | 1727 | 1513 | 3857 | -2416 | 2581 | -1617 |
| 320.9 | 4426 | 8588 | 205 | 1326 | -952 | -6165 |
| 324.1 | 202 | 3 | 1836 | 75 | -608 | -25 |
| 326.0 | 2524 | 443 | 22 | 100 | -238 | -1057 |
| 329.8 | 3191 | 388 | 1943 | -868 | -2490 | 1113 |
| 330.6 | 8 | 2304 | 208 | 692 | -40 | -134 |
| 331.3 | 263 | 5109 | 2827 | -3801 | -862 | 1158 |
| 335.1 | 3835 | 17527 | 510 | -2991 | -1399 | 8199 |
| 340.0 | 131 | 2090 | 226 | -687 | -172 | 523 |
| 341.6 | 155 | 3837 | 2100 | 2838 | -571 | -771 |
| 344.1 | 7044 | 24823 | 2737 | 8242 | 4391 | 13223 |
| 349.8 | 63 | 220 | 3891 | 925 | 497 | 118 |
| 349.9 | 97 | 8147 | 1098 | -2990 | 327 | -891 |
| 352.9 | 3391 | 1574 | 2453 | 1965 | 2884 | 2310 |
| 354.0 | 5148 | 934 | 4557 | -2062 | -4843 | 2192 |
| 355.5 | 718 | 459 | 2656 | 1105 | 1381 | 574 |
| 359.6 | 597 | 31 | 166 | 72 | 315 | 136 |
| 364.8 | 6055 | 1749 | 1304 | 1510 | 2810 | 3254 |
| 367.0 | 872 | 561 | 24473 | 3705 | -4619 | -699 |
| 370.9 | 5193 | 7091 | 8 | -232 | -198 | 6069 |
| 371.3 | 778 | 14172 | 4492 | -7979 | -1870 | 3321 |
| 378.0 | 10978 | 2378 | 1947 | 2151 | 4623 | 5109 |
| 379.7 | 149 | 1927 | 8285 | -3996 | -1109 | 535 |
| 382.0 | 2527 | 1284 | 1738 | 1494 | -2096 | -1801 |
| 386.2 | 5616 | 694 | 158 | 331 | -943 | -1974 |
| 386.8 | 18568 | 7594 | 626 | -2181 | 3411 | -11875 |
| 390.1 | 4551 | 2196 | 1022 | 1498 | 2157 | 3161 |
| 393.0 | 1097 | 604 | 538 | -570 | 768 | -814 |
| 395.1 | 884 | 864 | 314 | 521 | 527 | 874 |
| 395.2 | 2478 | 3204 | 70 | -473 | 416 | -2817 |
| 399.9 | 115 | 7695 | 2165 | 4082 | -499 | -941 |
| 400.5 | 358 | 355 | 311 | -332 | 333 | -356 |
| 402.9 | 496 | 4816 | 21762 | 10238 | -3284 | -1545 |
| 404.6 | 299 | 25 | 4 | -9 | 33 | -86 |
| 408.5 | 4604 | 162 | 2289 | 609 | -3246 | -863 |
| 409.7 | 4855 | 18030 | 1938 | -5911 | 3068 | -9356 |
| 410.7 | 7802 | 13 | 2033 | -162 | 3983 | -318 |
| 413.5 | 1092 | 3313 | 26390 | -9351 | -5369 | 1902 |
| 415.5 | 17948 | 2877 | 3478 | 3163 | 7900 | 7186 |
| 416.5 | 21739 | 13578 | 590 | 2831 | -3583 | -17181 |
| 420.3 | 374 | 3999 | 3748 | 3871 | -1184 | -1223 |
| 421.1 | 2584 | 13987 | 7580 | -10297 | 4426 | -6012 |
| 422.5 | 46 | 4527 | 640 | 1702 | 171 | 454 |
| 424.2 | 5445 | 456 | 6350 | -1702 | 5880 | -1576 |
| 425.9 | 1067 | 8299 | 1389 | -3396 | 1218 | -2976 |
| 426.8 | 4737 | 4633 | 4767 | -4699 | 4752 | -4685 |
| 428.9 | 10966 | 2527 | 781 | -1405 | -2927 | 5264 |
| 434.6 | 20613 | 3344 | 30180 | -10046 | -24942 | 8303 |
| 437.8 | 9663 | 6590 | 38693 | 15968 | 19336 | 7980 |
| 441.9 | 34957 | 50757 | 26954 | 36988 | -30696 | -42122 |
| 444.4 | 36808 | 2728 | 6861 | 4327 | 15891 | 10021 |
| 448.4 | 70276 | 384 | 277 | -326 | -4415 | 5197 |
| 450.4 | 27909 | 91907 | 17881 | -40539 | -22339 | 50646 |
| 454.0 | 34538 | 50867 | 11040 | 23697 | 19527 | 41915 |
| 456.0 | 181 | 22537 | 10426 | -15329 | 1376 | -2022 |
| 457.4 | 619 | 8509 | 12752 | 10417 | 2810 | 2295 |
| 459.6 | 269 | 60899 | 16533 | -31730 | -2109 | 4048 |
| 462.5 | 46088 | 12201 | 1963 | 4894 | 9511 | 23713 |
| 465.6 | 3294 | 9054 | 16093 | 12071 | -7281 | -5461 |
| 466.8 | 110928 | 126975 | 3216 | -20209 | 18889 | -118680 |
| 474.2 | 16872 | 7010 | 83 | 764 | 1185 | 10875 |
| 481.1 | 13470 | 1669 | 238 | -630 | 1789 | -4741 |
| 481.7 | 47 | 19870 | 97670 | 44053 | 2149 | 969 |
| 489.3 | 12212 | 258 | 24212 | -2499 | -17195 | 1775 |
| 497.4 | 4546 | 32002 | 15118 | -21996 | -8291 | 12062 |
| 505.5 | 135 | 3 | 2583 | -89 | 591 | -20 |
| 509.0 | 601 | 27 | 104892 | 1682 | 7940 | 127 |
| 515.8 | 2588 | 155 | 4325 | 820 | 3345 | 634 |
| 518.0 | 198 | 685 | 287 | 444 | -239 | -369 |
| 524.6 | 2782 | 5 | 25106 | -361 | -8357 | 120 |
| 526.0 | 261 | 35 | 2594 | -300 | 823 | -95 |
| 533.6 | 975 | 0 | 1175 | -18 | -1070 | 17 |
| 538.8 | 10989 | 135 | 11448 | -1245 | 11216 | -1219 |
| 540.2 | 30705 | 941 | 384 | 601 | 3432 | 5374 |
| 546.0 | 893 | 32409 | 398 | 3589 | -596 | -5381 |
| 547.6 | 4829 | 3450 | 70 | -490 | 579 | -4081 |
| 552.7 | 1913 | 1917 | 264 | -711 | -710 | 1915 |
| 555.8 | 4082 | 1851 | 2877 | -2308 | -3427 | 2749 |
| 560.3 | 6 | 767 | 16366 | -3543 | -307 | 66 |
| 562.2 | 724 | 3145 | 12503 | 6270 | -3009 | -1509 |
| 565.0 | 1346 | 2150 | 116 | -498 | -394 | 1701 |
| 567.2 | 563 | 1563 | 544 | -922 | 554 | -938 |
| 572.4 | 321 | 0 | 961 | -1 | -555 | 1 |
| 580.7 | 32 | 180 | 105 | -137 | 58 | -76 |
| 582.2 | 18 | 579 | 126 | 270 | 47 | 101 |
| 584.8 | 2640 | 825 | 82 | -260 | -465 | 1476 |
| 591.3 | 1105 | 199 | 47 | 97 | 228 | 469 |
| 592.6 | 15 | 7 | 1522 | 104 | -150 | -10 |
| 595.9 | 25 | 5561 | 101 | -748 | -50 | 370 |
| 598.4 | 50 | 2269 | 169 | -619 | -92 | 337 |
| 602.7 | 184 | 1302 | 735 | 978 | 367 | 489 |
| 607.6 | 8561 | 4436 | 0 | -3 | 4 | -6162 |
| 609.1 | 364 | 9 | 4 | -6 | -36 | 58 |
| 615.0 | 3 | 142 | 1606 | -478 | -72 | 22 |
| 618.8 | 141 | 3 | 10 | 5 | 37 | 20 |
| 629.2 | 1626 | 615 | 1 | 27 | 44 | 1000 |
| 632.5 | 1153 | 38 | 486 | -136 | 749 | -210 |
| 634.4 | 119 | 13 | 874 | -106 | 322 | -39 |
| 640.8 | 67 | 80 | 124 | -100 | -91 | 73 |
| 646.7 | 9 | 0 | 5418 | 3 | 226 | 0 |
| 657.0 | 0 | 43 | 13921 | -777 | -15 | 1 |
| 662.1 | 482 | 2312 | 1805 | 2043 | -932 | -1055 |
| 680.3 | 0 | 56 | 2376 | -366 | -11 | 2 |
| 683.8 | 107 | 256 | 481 | 351 | 227 | 166 |
| 687.0 | 27 | 5 | 117 | 25 | -56 | -12 |
| 689.8 | 18 | 185 | 13 | -49 | 16 | -58 |
| 701.7 | 5 | 27 | 3201 | -296 | -124 | 11 |
| 705.7 | 5 | 51 | 257 | -114 | 34 | -15 |
| 712.8 | 55 | 458 | 23 | -103 | -35 | 158 |
| 719.2 | 3282 | 5516 | 8 | 212 | 163 | 4255 |
| 724.3 | 49 | 77 | 261 | -142 | -113 | 61 |
| 730.7 | 44 | 93 | 372 | -186 | -127 | 64 |
| 732.8 | 1 | 4 | 349 | 39 | 20 | 2 |
| 734.8 | 112 | 443 | 43 | 138 | 70 | 223 |
| 741.7 | 14 | 33 | 247 | 91 | 59 | 21 |
| 791.4 | 9 | 1410 | 82 | -340 | -27 | 112 |
| 792.0 | 4 | 946 | 190 | 424 | 27 | 60 |
| 835.3 | 0 | 0 | 1338 | 12 | 0 | 0 |
| 1497.3 | 7963 | 2056 | 0 | 27 | -53 | -4046 |
| 1552.0 | 1 | 0 | 11809 | 64 | 83 | 0 |
| 1569.7 | 0 | 0 | 40 | 1 | 0 | 0 |
| 1579.3 | 1682 | 2693 | 3 | -91 | -72 | 2128 |
| 1604.9 | 0 | 1 | 10743 | 112 | -48 | 0 |
| 1624.8 | 0 | 1 | 7293 | 77 | 27 | 0 |
| 3391.5 | 441 | 929 | 1059 | 992 | -684 | -640 |
| 3392.4 | 322 | 605 | 1527 | -961 | 701 | -441 |
| 3412.9 | 1113 | 1757 | 69 | -348 | 277 | -1398 |
| 3415.0 | 52 | 73 | 1448 | 325 | -274 | -62 |
| 3447.3 | 5144 | 1782 | 4 | -82 | 140 | -3027 |
| 3452.3 | 8 | 2 | 995 | 45 | -88 | -4 |
| 3454.4 | 15 | 7 | 1 | -2 | 3 | -10 |
| 3459.7 | 1 | 0 | 1943 | 12 | -50 | 0 |
| 3494.2 | 12 | 153 | 0 | -2 | 0 | 43 |
| 3501.7 | 0 | 0 | 17 | 2 | 1 | 0 |
| 3515.1 | 592 | 804 | 0 | 6 | 5 | 690 |
| 3526.1 | 780 | 650 | 0 | -11 | -12 | 712 |
| ε∞ | 2.720 | 2.767 | 2.759 | 0.000 | 0.000 | 0.001 |

Each line is a damped oscillator, which adds S/(ω₀² − ω² − iγω) to ε∞. A harmonic calculation gives no γ, so for drawing and tabulating the curves it is set to 3 cm⁻¹ plus 2% of ω₀, which is a setting and not a result. The peaks' heights rest on that, and their areas don't. With the complex index N = √ε, the reflectivity at normal incidence is |(N − 1)/(N + 1)|² and the absorption coefficient is 4πω Im N, with ω in cm⁻¹. Where a line is strong enough for its longitudinal frequency to lie well above it compared with the damping, the real part of the permittivity along its polarisation is negative over much of the range between the two, so light of that polarisation is strongly reflected there (a reststrahlen band), with a peak reflectivity that depends on the assumed damping. The permittivity has off-diagonal entries, which mix the polarisations, so these curves from its diagonal are approximate.

| cm⁻¹ | ε xx (real, imaginary) | ε yy (real, imaginary) | ε zz (real, imaginary) | Reflectivity along x, y, z (%) | Mean absorption (cm⁻¹) |
| --- | --- | --- | --- | --- | --- |
| 40 | 7.63, 0.03 | 7.99, 0.03 | 6.62, 0.01 | 22.0 22.8 19.4 | 1.95 |
| 80 | 6.53, 1.54 | 6.31, 2.03 | 6.75, 0.02 | 19.9 20.0 19.7 | 236 |
| 120 | 6.11, 1.42 | 7.87, 0.30 | 7.00, 0.04 | 18.8 22.5 20.4 | 175 |
| 160 | 8.08, 0.17 | 9.17, 0.23 | 7.54, 0.11 | 23.0 25.4 21.7 | 58.8 |
| 200 | 9.16, 0.72 | 8.68, 2.60 | 8.46, 0.57 | 25.4 25.6 23.9 | 547 |
| 240 | 8.18, 1.91 | 9.56, 1.00 | 7.10, 2.00 | 24.0 26.3 21.8 | 870 |
| 280 | 10.88, 1.87 | 12.05, 2.50 | 8.41, 0.88 | 29.0 31.2 23.9 | 929 |
| 320 | 8.77, 4.05 | 12.04, 6.77 | 10.21, 2.01 | 27.4 34.6 28.0 | 2575 |
| 360 | 11.09, 3.87 | 8.57, 4.01 | 11.99, 5.08 | 30.7 27.1 32.9 | 2954 |
| 400 | 12.77, 5.42 | 13.80, 7.12 | 14.48, 7.53 | 34.2 36.7 37.6 | 4409 |
| 440 | 18.45, 24.57 | 22.37, 21.05 | 5.56, 19.20 | 52.4 51.0 49.2 | 13281 |
| 480 | -16.21, 10.58 | -18.06, 11.91 | 5.51, 19.40 | 78.1 78.9 49.4 | 22881 |
| 520 | -4.25, 2.32 | -6.76, 1.85 | -9.14, 8.75 | 68.6 83.8 67.5 | 17551 |
| 560 | -4.95, 1.94 | -5.18, 2.48 | -4.24, 4.77 | 76.2 72.8 56.2 | 16205 |
| 600 | -1.84, 0.95 | -2.67, 1.48 | -2.34, 0.71 | 63.7 64.5 76.5 | 11657 |
| 640 | -1.27, 0.35 | -1.39, 0.29 | -0.26, 0.89 | 76.4 81.4 25.0 | 8299 |
| 680 | -0.25, 0.15 | -0.45, 0.21 | -0.65, 0.61 | 64.4 65.5 46.0 | 5947 |
| 720 | 0.25, 0.35 | 0.05, 0.57 | 0.04, 0.22 | 10.0 16.8 26.0 | 3327 |
| 760 | 0.62, 0.07 | 0.46, 0.10 | 0.57, 0.09 | 1.4 3.7 2.0 | 546 |
| 800 | 0.95, 0.04 | 0.72, 0.14 | 0.95, 0.07 | 0.0 0.8 0.0 | 462 |
| 840 | 1.20, 0.03 | 1.05, 0.04 | 1.18, 0.10 | 0.2 0.0 0.2 | 295 |
| 880 | 1.39, 0.03 | 1.27, 0.03 | 1.40, 0.03 | 0.7 0.4 0.7 | 143 |
| 920 | 1.54, 0.02 | 1.45, 0.02 | 1.57, 0.02 | 1.2 0.9 1.3 | 110 |
| 960 | 1.67, 0.02 | 1.59, 0.02 | 1.71, 0.02 | 1.6 1.3 1.8 | 89.5 |
| 1000 | 1.77, 0.01 | 1.71, 0.02 | 1.82, 0.02 | 2.0 1.8 2.2 | 75.5 |
| 1040 | 1.86, 0.01 | 1.81, 0.01 | 1.91, 0.01 | 2.4 2.2 2.6 | 65.1 |
| 1080 | 1.94, 0.01 | 1.90, 0.01 | 1.99, 0.01 | 2.7 2.5 2.9 | 57.1 |
| 1120 | 2.01, 0.01 | 1.97, 0.01 | 2.06, 0.01 | 3.0 2.8 3.2 | 50.9 |
| 1160 | 2.06, 0.01 | 2.03, 0.01 | 2.12, 0.01 | 3.2 3.1 3.5 | 46.1 |
| 1200 | 2.12, 0.01 | 2.09, 0.01 | 2.18, 0.01 | 3.4 3.3 3.7 | 42.3 |
| 1240 | 2.16, 0.01 | 2.14, 0.01 | 2.23, 0.01 | 3.6 3.5 3.9 | 39.5 |
| 1280 | 2.21, 0.01 | 2.19, 0.01 | 2.27, 0.01 | 3.8 3.7 4.1 | 37.8 |
| 1320 | 2.24, 0.01 | 2.23, 0.01 | 2.31, 0.01 | 4.0 3.9 4.3 | 37.5 |
| 1360 | 2.28, 0.01 | 2.27, 0.01 | 2.35, 0.01 | 4.1 4.1 4.4 | 39.4 |
| 1400 | 2.32, 0.01 | 2.30, 0.01 | 2.39, 0.01 | 4.3 4.2 4.6 | 46.6 |
| 1440 | 2.36, 0.02 | 2.34, 0.01 | 2.43, 0.01 | 4.5 4.4 4.8 | 72.1 |
| 1480 | 2.42, 0.08 | 2.37, 0.03 | 2.48, 0.02 | 4.8 4.5 5.0 | 254 |
| 1520 | 2.29, 0.06 | 2.36, 0.02 | 2.56, 0.06 | 4.2 4.5 5.3 | 301 |
| 1560 | 2.36, 0.03 | 2.41, 0.03 | 2.44, 0.22 | 4.5 4.7 4.9 | 576 |
| 1600 | 2.36, 0.02 | 2.38, 0.02 | 2.48, 0.25 | 4.5 4.6 5.1 | 622 |
| 1640 | 2.39, 0.01 | 2.41, 0.01 | 2.28, 0.12 | 4.6 4.7 4.2 | 305 |
| 1680 | 2.41, 0.00 | 2.44, 0.00 | 2.37, 0.03 | 4.7 4.8 4.5 | 83.0 |
| 1720 | 2.43, 0.00 | 2.45, 0.00 | 2.42, 0.01 | 4.8 4.9 4.7 | 45.2 |
| 1760 | 2.45, 0.00 | 2.47, 0.00 | 2.45, 0.01 | 4.8 4.9 4.9 | 31.8 |
| 1800 | 2.46, 0.00 | 2.49, 0.00 | 2.47, 0.01 | 4.9 5.0 5.0 | 25.1 |
| 1840 | 2.47, 0.00 | 2.50, 0.00 | 2.49, 0.00 | 5.0 5.1 5.0 | 21.2 |
| 1880 | 2.48, 0.00 | 2.51, 0.00 | 2.51, 0.00 | 5.0 5.1 5.1 | 18.5 |
| 1920 | 2.50, 0.00 | 2.52, 0.00 | 2.52, 0.00 | 5.0 5.2 5.2 | 16.6 |
| 1960 | 2.51, 0.00 | 2.53, 0.00 | 2.53, 0.00 | 5.1 5.2 5.2 | 15.1 |
| 2000 | 2.51, 0.00 | 2.54, 0.00 | 2.54, 0.00 | 5.1 5.3 5.3 | 13.9 |
| 2040 | 2.52, 0.00 | 2.55, 0.00 | 2.55, 0.00 | 5.2 5.3 5.3 | 12.9 |
| 2080 | 2.53, 0.00 | 2.56, 0.00 | 2.56, 0.00 | 5.2 5.3 5.3 | 12.1 |
| 2120 | 2.54, 0.00 | 2.57, 0.00 | 2.57, 0.00 | 5.2 5.4 5.4 | 11.4 |
| 2160 | 2.55, 0.00 | 2.58, 0.00 | 2.58, 0.00 | 5.3 5.4 5.4 | 10.7 |
| 2200 | 2.55, 0.00 | 2.58, 0.00 | 2.59, 0.00 | 5.3 5.4 5.4 | 10.2 |
| 2240 | 2.56, 0.00 | 2.59, 0.00 | 2.59, 0.00 | 5.3 5.5 5.5 | 9.71 |
| 2280 | 2.57, 0.00 | 2.60, 0.00 | 2.60, 0.00 | 5.3 5.5 5.5 | 9.27 |
| 2320 | 2.57, 0.00 | 2.60, 0.00 | 2.61, 0.00 | 5.4 5.5 5.5 | 8.87 |
| 2360 | 2.58, 0.00 | 2.61, 0.00 | 2.61, 0.00 | 5.4 5.5 5.5 | 8.51 |
| 2400 | 2.58, 0.00 | 2.62, 0.00 | 2.62, 0.00 | 5.4 5.6 5.6 | 8.19 |
| 2440 | 2.59, 0.00 | 2.62, 0.00 | 2.62, 0.00 | 5.4 5.6 5.6 | 7.89 |
| 2480 | 2.59, 0.00 | 2.63, 0.00 | 2.63, 0.00 | 5.5 5.6 5.6 | 7.62 |
| 2520 | 2.60, 0.00 | 2.63, 0.00 | 2.63, 0.00 | 5.5 5.6 5.6 | 7.38 |
| 2560 | 2.60, 0.00 | 2.63, 0.00 | 2.64, 0.00 | 5.5 5.6 5.6 | 7.17 |
| 2600 | 2.60, 0.00 | 2.64, 0.00 | 2.64, 0.00 | 5.5 5.7 5.7 | 6.98 |
| 2640 | 2.61, 0.00 | 2.64, 0.00 | 2.64, 0.00 | 5.5 5.7 5.7 | 6.81 |
| 2680 | 2.61, 0.00 | 2.65, 0.00 | 2.65, 0.00 | 5.5 5.7 5.7 | 6.67 |
| 2720 | 2.61, 0.00 | 2.65, 0.00 | 2.65, 0.00 | 5.6 5.7 5.7 | 6.56 |
| 2760 | 2.62, 0.00 | 2.65, 0.00 | 2.65, 0.00 | 5.6 5.7 5.7 | 6.47 |
| 2800 | 2.62, 0.00 | 2.66, 0.00 | 2.66, 0.00 | 5.6 5.7 5.7 | 6.42 |
| 2840 | 2.62, 0.00 | 2.66, 0.00 | 2.66, 0.00 | 5.6 5.8 5.8 | 6.40 |
| 2880 | 2.63, 0.00 | 2.66, 0.00 | 2.66, 0.00 | 5.6 5.8 5.8 | 6.44 |
| 2920 | 2.63, 0.00 | 2.67, 0.00 | 2.67, 0.00 | 5.6 5.8 5.8 | 6.53 |
| 2960 | 2.63, 0.00 | 2.67, 0.00 | 2.67, 0.00 | 5.6 5.8 5.8 | 6.69 |
| 3000 | 2.63, 0.00 | 2.67, 0.00 | 2.67, 0.00 | 5.6 5.8 5.8 | 6.96 |
| 3040 | 2.64, 0.00 | 2.68, 0.00 | 2.68, 0.00 | 5.7 5.8 5.8 | 7.36 |
| 3080 | 2.64, 0.00 | 2.68, 0.00 | 2.68, 0.00 | 5.7 5.8 5.8 | 7.98 |
| 3120 | 2.64, 0.00 | 2.68, 0.00 | 2.68, 0.00 | 5.7 5.8 5.8 | 8.91 |
| 3160 | 2.65, 0.00 | 2.68, 0.00 | 2.68, 0.00 | 5.7 5.9 5.8 | 10.4 |
| 3200 | 2.65, 0.00 | 2.69, 0.00 | 2.69, 0.00 | 5.7 5.9 5.9 | 12.7 |
| 3240 | 2.65, 0.00 | 2.69, 0.00 | 2.69, 0.00 | 5.7 5.9 5.9 | 16.9 |
| 3280 | 2.65, 0.00 | 2.69, 0.00 | 2.69, 0.00 | 5.7 5.9 5.9 | 25.1 |
| 3320 | 2.66, 0.00 | 2.70, 0.00 | 2.70, 0.00 | 5.7 5.9 5.9 | 44.3 |
| 3360 | 2.66, 0.01 | 2.70, 0.01 | 2.70, 0.01 | 5.8 5.9 5.9 | 103 |
| 3400 | 2.66, 0.02 | 2.70, 0.02 | 2.70, 0.02 | 5.8 5.9 5.9 | 222 |
| 3440 | 2.66, 0.03 | 2.69, 0.02 | 2.69, 0.02 | 5.7 5.9 5.9 | 258 |
| 3480 | 2.64, 0.02 | 2.69, 0.01 | 2.68, 0.01 | 5.7 5.9 5.8 | 165 |
| 3520 | 2.65, 0.01 | 2.69, 0.01 | 2.69, 0.00 | 5.7 5.9 5.9 | 107 |
| 3560 | 2.65, 0.01 | 2.69, 0.00 | 2.69, 0.00 | 5.7 5.9 5.9 | 53.6 |
| 3600 | 2.65, 0.00 | 2.69, 0.00 | 2.69, 0.00 | 5.7 5.9 5.9 | 28.0 |
| 3640 | 2.65, 0.00 | 2.70, 0.00 | 2.69, 0.00 | 5.7 5.9 5.9 | 18.0 |
| 3680 | 2.66, 0.00 | 2.70, 0.00 | 2.70, 0.00 | 5.7 5.9 5.9 | 13.1 |
| 3720 | 2.66, 0.00 | 2.70, 0.00 | 2.70, 0.00 | 5.7 5.9 5.9 | 10.3 |
| 3760 | 2.66, 0.00 | 2.70, 0.00 | 2.70, 0.00 | 5.8 5.9 5.9 | 8.45 |
| 3800 | 2.66, 0.00 | 2.71, 0.00 | 2.70, 0.00 | 5.8 5.9 5.9 | 7.21 |
| 3840 | 2.66, 0.00 | 2.71, 0.00 | 2.70, 0.00 | 5.8 5.9 5.9 | 6.31 |
| 3880 | 2.67, 0.00 | 2.71, 0.00 | 2.70, 0.00 | 5.8 6.0 5.9 | 5.64 |
| 3920 | 2.67, 0.00 | 2.71, 0.00 | 2.71, 0.00 | 5.8 6.0 5.9 | 5.12 |
| 3960 | 2.67, 0.00 | 2.71, 0.00 | 2.71, 0.00 | 5.8 6.0 6.0 | 4.70 |
| 4000 | 2.67, 0.00 | 2.71, 0.00 | 2.71, 0.00 | 5.8 6.0 6.0 | 4.36 |
| 4040 | 2.67, 0.00 | 2.71, 0.00 | 2.71, 0.00 | 5.8 6.0 6.0 | 4.08 |
| 4080 | 2.67, 0.00 | 2.71, 0.00 | 2.71, 0.00 | 5.8 6.0 6.0 | 3.84 |

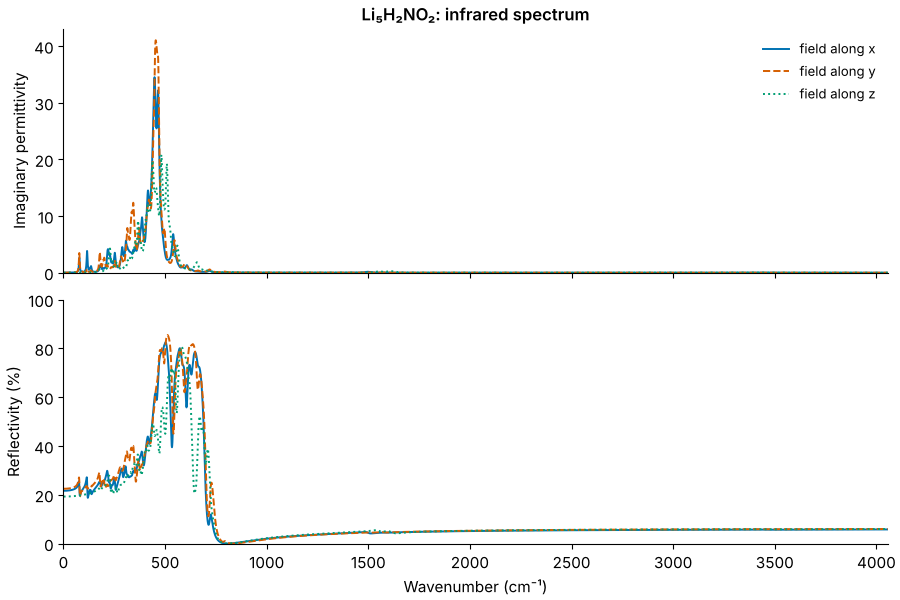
The imaginary permittivity (top) and the reflectivity at normal incidence (bottom) of polymorph S26 of Li5H2NO2, for light polarised along each Cartesian axis. Each line has an assumed width of 3 cm⁻¹ plus 2% of its frequency.

Without damping, the widest bands of negative permittivity are 662–683 cm⁻¹ along x; 498–538 cm⁻¹ along y; 562–592 cm⁻¹ along z. A weak mode's break can end a band here, so the whole reflection band can be much wider.

## Error bars

The whole strength is 3689 ± 4 km/mol per formula unit. Worked out again, it changes by 3.9 with the Born charges raised by the program's estimate of their error. With the field's response in HSE06 instead it is 3755 km/mol per formula unit, which the error bar leaves out.

The error bars are numerical, and rounded up. They leave out the functional's own error, which is usually the larger, and all effects of temperature.

## Limits

Widths are assumed. Overtones, combinations, free carriers and the shifts that a powder's grains cause are left out.
